# Surface energies, cleavage and equilibrium shape: CrGaPRu3O9, polymorph F2

The nominal charges in CrGaPRu3O9 are Cr +3, Ga +3, P +3, Ru +3 and O -2.

## Set-up

The slabs are cut from F2-1, the ordering of polymorph F2 that stands for the most weight at 300 K, 97%. Miller indices refer to the conventional P1 cell with a = 8.575, b = 8.942 and c = 9.124 Å, α = 92.6°, β = 100.2° and γ = 110.9°.

A face's energy γ is what it costs to make a unit of its area, found from a slab with two faces: γ = (E_slab − N e_crystal)/2A, where the slab has N atoms and A is the area of one side. It sets which faces a crystal shows, where it cleaves, and how much small particles or thin films pay for their surface.

The many faces and cuts are ranked first in PET-OMat, an open machine-learned potential trained on PBE and PBE+U, with the D3 dispersion correction added. D3 alone treats Cr as Cu and Ru as Ag. The faces tried are the lattice's densest planes and those whose planes of atoms lie furthest apart. Each is cut between every two planes of atoms, through a plane whose atoms can be shared between the two sides, and along the path that breaks the weakest bonds, which needn't be flat. Every slab has the crystal's own composition. The lowest cuts are relaxed with their middle held, first in their own symmetry and then after a random shake of 0.1 Å.

## The ranking in PET-OMat

| Face | Spacing of lattice planes (Å) | Widest empty space between planes of atoms (Å) | Faces of its kind, with their opposites |
| --- | --- | --- | --- |
| (001) | 8.92 | 0.43 | 2 |
| (010) | 8.29 | 0.85 | 2 |
| (100) | 7.84 | 1.18 | 2 |
| (1 −1 0) | 7.18 | 0.36 | 2 |
| (1 0 −1) | 6.61 | 0.36 | 2 |
| (0 1 −1) | 6.47 | 0.68 | 2 |
| (−1 1 1) | 5.85 | 0.47 | 2 |
| (011) | 5.74 | 0.51 | 2 |
| (1 −1 1) | 5.37 | 0.56 | 2 |
| (101) | 5.36 | 0.34 | 2 |
| (2 −1 1) | 3.58 | 0.99 | 2 |
| (−1 2 2) | 3.12 | 0.97 | 2 |
| (1 −2 2) | 3.15 | 0.69 | 2 |

For the cuts that were relaxed the program returned the following, with energies in J/m². Each relaxation has at most 90 steps, and a shake is kept only if it gains over 0.02 J/m² and 4%. A result is rejected if an atom moves over 3 Å, atoms come too close, the slab swells by 2.4 Å or its surface energy falls below −0.03 J/m², which may also drop a real reconstruction. Broken bonds are counted for one surface cell, whose area is given. A bond's cutoff is put in the widest gap among that pair's distances in the crystal, between 1.15 and 1.4 times the shortest, which gives 2.30 Å for Ga–O, 2.45 Å for Cr–O, 1.89 Å for P–O, 2.27 Å for Ru–O and 3.56 Å for Ru–Ru.

| Face | Atoms | Area (Å²) | Like sides | Broken bonds | Largest move (Å) | As cut | Relaxed | Shaken |
| --- | --- | --- | --- | --- | --- | --- | --- | --- |
| (1 −1 1) | 120 | 119.0 | no | 4 Cr–O, 3 Ga–O | 0.63 | 0.810 | 0.626 | 0.626 |
| (0 1 −1) | 120 | 98.8 | no | 4 Ru–O, 3 Cr–O, 2 Ga–O | 1.47 | 1.079 | 0.692 | 0.692 |
| (1 −2 2) | 180 | 202.9 | no | 4 Ru–O, 7 Cr–O, 5 Ga–O | 1.49 | 0.995 | 0.725 | 0.725 |
| (2 −1 1) | 180 | 178.5 | no | 4 Ru–O, 8 Cr–O, 5 Ga–O | 0.65 | 0.985 | 0.735 | 0.735 |
| (100) | 120 | 81.5 | no | 4 Cr–O, 2 Ga–O, 4 Ru–O | 0.60 | 1.085 | 0.759 | 0.759 |
| (1 −2 2) | 180 | 202.9 | no | 6 Ru–O, 7 Cr–O, 4 Ga–O | 0.81 | 1.073 | 0.832 | 0.832 |
| (1 −1 1) | 120 | 119.0 | no | 4 Cr–O, 1 Ru–O, 4 Ga–O | 0.56 | 1.113 | 0.853 | 0.853 |
| (1 −2 2) | 180 | 202.9 | no | 7 Cr–O, 5 Ga–O, 2 P–O | 0.53 | 1.168 | 0.854 | 0.854 |
| (0 1 −1) | 120 | 98.8 | no | 1 Ga–O, 6 Ru–O, 3 Cr–O | 0.77 | 1.239 | 0.912 | 0.912 |
| (1 −2 2) | 180 | 202.9 | no | 10 Cr–O, 6 Ga–O | 0.65 | 1.249 | 0.978 | 0.978 |
| (100) | 120 | 81.5 | no | 2 Ga–O, 1 P–O, 4 Ru–O, 4 Cr–O | 0.83 | 1.675 | 1.185 | 1.185 |
| (2 −1 1) | 180 | 178.5 | no | 6 Cr–O, 2 P–O, 3 Ga–O, 12 Ru–Ru, 4 Ru–O | 1.12 | 1.638 | 1.228 | 1.228 |
| (001) | 120 | 71.6 | no | 5 Ru–O, 5 Ru–Ru, 6 Ga–O | 1.68 | 2.178 | 1.311 | 1.311 |
| (1 −1 0) | 120 | 88.9 | no | 6 Ru–O, 2 Ga–O, 6 Cr–O, 6 Ru–Ru | 1.55 | 2.207 | 1.327 | 1.327 |
| (010) | 120 | 77.0 | no | 5 Ga–O, 5 Ru–O, 1 Cr–O, 5 Ru–Ru | 0.95 | 1.901 | 1.360 | 1.360 |
| (1 −1 0) | 120 | 88.9 | no | 5 Ru–O, 4 Cr–O, 4 Ga–O, 5 Ru–Ru | 1.32 | 2.037 | 1.379 | 1.379 |
| (010) | 120 | 77.0 | no | 5 Ga–O, 5 Ru–O, 1 Cr–O, 5 Ru–Ru | 0.56 | 1.903 | 1.416 | 1.415 |
| (101) | 120 | 119.1 | no | 7 Ru–O, 5 Ru–Ru, 3 Cr–O, 5 Ga–O | 0.78 | 1.688 | 1.417 | 1.417 |
| (1 0 −1) | 120 | 96.7 | no | 6 Cr–O, 1 Ga–O, 7 Ru–O, 5 Ru–Ru | 0.93 | 1.811 | 1.421 | 1.421 |
| (101) | 120 | 119.1 | no | 8 Ru–O, 1 Cr–O, 8 Ru–Ru, 6 Ga–O | 1.61 | 1.987 | 1.425 | 1.425 |
| (1 0 −1) | 120 | 96.7 | no | 4 Ga–O, 4 Cr–O, 7 Ru–O, 5 Ru–Ru | 1.26 | 1.897 | 1.431 | 1.431 |
| (001) | 120 | 71.6 | no | 6 Ru–O, 5 Ru–Ru, 6 Ga–O | 1.43 | 2.237 | 1.456 | 1.446 |
| (1 −1 0) | 120 | 88.9 | no | 5 Ru–O, 4 Cr–O, 3 Ga–O, 5 Ru–Ru | 0.66 | 1.886 | 1.461 | 1.461 |
| (1 0 −1) | 120 | 96.7 | no | 5 Ga–O, 5 Cr–O, 6 Ru–O, 5 Ru–Ru | 1.46 | 1.985 | 1.495 | 1.495 |
| (1 −1 0) | 120 | 88.9 | no | 6 Ru–O, 4 Cr–O, 3 Ga–O, 6 Ru–Ru | 1.78 | 2.325 | 1.552 | 1.552 |
| (001) | 120 | 71.6 | no | 5 Cr–O, 5 Ru–O, 1 Ga–O, 6 Ru–Ru | 1.63 | 2.226 | 1.613 | 1.613 |
| (101) | 120 | 119.1 | no | 8 Ru–O, 3 Cr–O, 4 Ga–O, 1 P–O, 9 Ru–Ru | 1.48 | 2.334 | 1.629 | 1.629 |
| (010) | 120 | 77.0 | no | 2 Ga–O, 4 Cr–O, 5 Ru–O, 5 Ru–Ru | 0.85 | 2.140 | 1.679 | 1.679 |
| (001) | 120 | 71.6 | no | 5 Ru–O, 6 Ru–Ru, 4 Cr–O, 2 Ga–O | 0.99 | 2.178 | 1.686 | 1.686 |
| (−1 1 1) | 120 | 109.2 | no | 10 Ru–O, 3 Ga–O, 5 Cr–O, 10 Ru–Ru | 0.53 | 2.174 | 1.780 | 1.780 |
| (101) | 120 | 119.1 | no | 8 Ru–O, 3 Ga–O, 9 Cr–O, 5 Ru–Ru | 0.73 | 2.065 | 1.784 | 1.784 |
| (−1 1 1) | 120 | 109.2 | no | 8 Cr–O, 2 Ga–O, 10 Ru–O, 12 Ru–Ru | 1.17 | 2.527 | 1.815 | 1.815 |
| (−1 2 2) | 180 | 204.8 | no | 13 Cr–O, 20 Ru–O, 24 Ru–Ru, 3 Ga–O | 2.06 | 2.554 | 1.821 | 1.821 |
| (011) | 120 | 111.2 | no | 8 Ga–O, 3 Cr–O, 11 Ru–O, 11 Ru–Ru | 1.53 | 2.743 | 1.853 | 1.853 |
| (−1 1 1) | 120 | 109.2 | no | 7 Cr–O, 10 Ru–O, 12 Ru–Ru, 2 Ga–O | 2.24 | 2.528 | 1.857 | 1.857 |
| (−1 2 2) | 180 | 204.8 | no | 6 Ga–O, 8 Cr–O, 20 Ru–Ru, 20 Ru–O | 0.59 | 2.307 | 1.899 | 1.899 |
| (−1 2 2) | 180 | 204.8 | no | 4 Ga–O, 13 Cr–O, 20 Ru–O, 24 Ru–Ru | 2.11 | 2.631 | 1.908 | 1.897 |
| (−1 1 1) | 120 | 109.2 | no | 2 Ga–O, 8 Cr–O, 10 Ru–O, 12 Ru–Ru | 1.75 | 2.727 | 1.988 | 1.988 |
| (−1 2 2) | 180 | 204.8 | no | 5 Ga–O, 2 P–O, 7 Cr–O, 20 Ru–Ru, 20 Ru–O | 0.91 | 2.509 | 2.029 | 2.029 |
| (011) | 120 | 111.2 | no | 7 Ga–O, 10 Ru–O, 1 Cr–O, 10 Ru–Ru | 0.84 | 2.502 | 2.031 | 2.031 |
| (011) | 120 | 111.2 | no | 8 Cr–O, 11 Ru–O, 2 Ga–O, 10 Ru–Ru | 2.28 | 2.703 | 2.178 (cut to 40 steps, as more were rejected) | rejected |
| (011) | 120 | 111.2 | no | 6 Ga–O, 3 Cr–O, 10 Ru–O, 12 Ru–Ru | 1.66 | 2.782 | 2.224 | 2.224 |

A face's best cut is its lowest, though a tie within 5% goes to one with like sides, and then to the one with fewest atoms. The whole ranking took 16 minutes on a machine with 16 CPU cores.

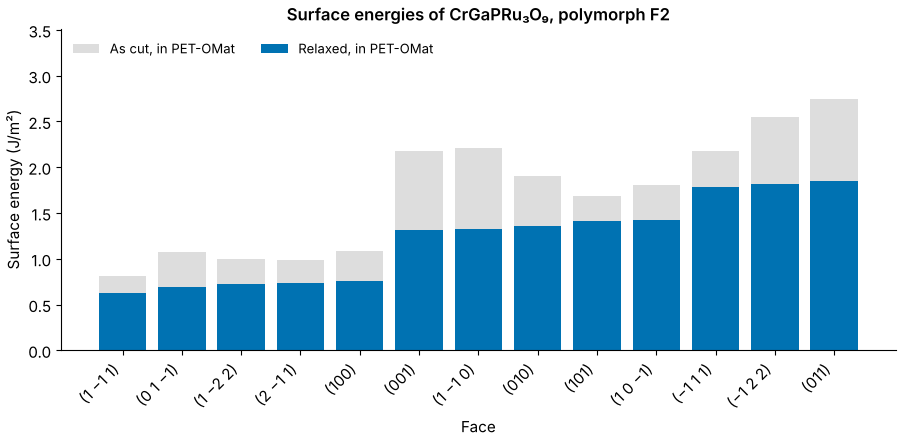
The energy of each face's best cut, before and after relaxing in PET-OMat.

## The equilibrium shape

By Wulff's construction, the shape of least surface energy for its volume has each face at a distance from the centre in proportion to its γ. A face whose plane lies outside the others' doesn't appear. Where a slab's sides differ, both get their mean energy.

| Face | γ (J/m²) | Share of the area |
| --- | --- | --- |
| (1 −1 1) | 0.626 | 22% |
| (0 1 −1) | 0.692 | 23% |
| (1 −2 2) | 0.725 | none |
| (2 −1 1) | 0.735 | 4% |
| (100) | 0.759 | 24% |
| (001) | 1.311 | 11% |
| (1 −1 0) | 1.327 | 4% |
| (010) | 1.360 | 8% |
| (101) | 1.417 | none |
| (1 0 −1) | 1.421 | 2% |
| (−1 1 1) | 1.780 | 2% |
| (−1 2 2) | 1.821 | 1% |
| (011) | 1.853 | none |

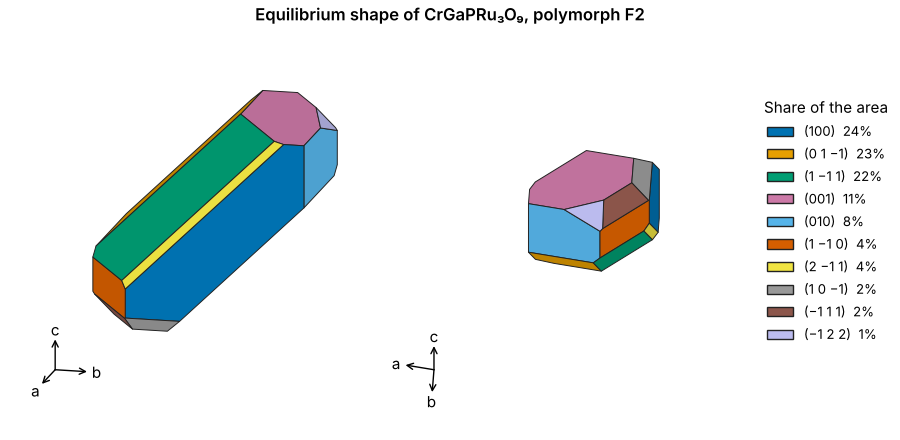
The equilibrium shape by Wulff's construction from PET-OMat's surface energies, seen from two directions. Faces that symmetry makes equal share a colour with their opposites, and the arrows are the cell's edges.

The mean over the area is Σ share × γ = 0.886 J/m², and the faces' spread about it is 36% of that. With the distances in units of γ, the shape has an area of 18.19 and a volume of 5.368, so its shape factor A/V^(2/3) is 5.93, against (36π)^(1/3) = 4.84 for a sphere. The crystal has 10.64 Å³ an atom, so a particle whose volume is that of a cube of side L has a surface energy per atom of 55.27 meV/Å² × 5.93 × 10.64 Å³/L, which is 70 meV for 5 nm, 17 meV for 20 nm and 3 meV for 100 nm.

## The slabs' thickness

Low cuts are relaxed again in PET-OMat, and then with more repeats and a deeper skin of free atoms. They aren't shaken, so they can lie above the ranking's values. It returned:

| Face | Atoms | Thickness (Å) | Energy (eV) | Crystal's energy per atom (eV) | γ (J/m²) |
| --- | --- | --- | --- | --- | --- |
| (1 −1 1) | 120 | 10.22 | −882.2396 | −7.429542 | 0.6265 |
| (1 −1 1) | 180 | 15.59 | −1328.3774 | −7.429542 | 0.6019 |

## Result

No slab was finished in DFT. In PET-OMat the lowest face is (1 −1 1) at 0.63 J/m². Its cut breaks 4 Cr–O bonds and 3 Ga–O bonds in each surface cell. Making two such faces takes 2γ = 1.25 J/m², or 78 meV/Å². In PET-OMat the 13 faces run from 0.63 to 1.85 J/m².

By PET-OMat's energies the equilibrium crystal has the most area on (100) (24% of its area), (0 1 −1) (23%) and (1 −1 1) (22%), with a mean of 0.89 J/m².

## Limits

The faces are clean, in vacuum and at 0 K, and have the crystal's own composition. A rearrangement that one shake missed, a reconstruction in a larger cell, another termination or adsorbed molecules could lower them. In PET-OMat an atom moves over 2 Å on (−1 2 2), which may be a reaction. DFT didn't check that, and the ranking depends on it. (1 −1 1) has no DFT value, since its run didn't finish. PET-OMat's values have no error bar, and it has no explicit spins, though this crystal is a magnet.
